# Fermi surface and conduction: Na4Li4In5Cu5P6, polymorph S4

The bands are VASP's, in r²SCAN, with a Hubbard U where the polymorph has one.

The nominal charges in Na4Li4In5Cu5P6 are Na +1, Li +1, In +1, Cu +1 and P -3.

## Fermi surface and conduction of Na4Li4In5Cu5P6 (S4)

The values are those of state S3, which stands for the polymorph.

The cell, in Å, is the one relaxed in r²SCAN+rVV10, with 48 atoms. Tensors are in its Cartesian frame.

```
    4.0465     0.0018    -0.0017
   -0.1476    14.4212    -0.0078
   -0.0183    -0.0386    15.1033
```

The density was found in r²SCAN without spin polarisation or U, in VASP, with plane waves to 500 eV on an 8×3×2 mesh. The levels were then calculated on a 16×6×6 mesh, at 292 distinct points, and BoltzTraP2's Fourier series carried them to a 125×33×33 one. All that took 6617 s on 60 CPUs (AMD EPYC). These are the levels of the 8 bands that come nearest to the Fermi level, in eV from VASP's value of it, at the 120 points where one is nearest.

| k | Band 186 | Band 187 | Band 188 | Band 189 | Band 190 | Band 191 | Band 192 | Band 193 |
| --- | --- | --- | --- | --- | --- | --- | --- | --- |
| (0.25, 0, 0) | −1.097 | −1.028 | −0.731 | −0.585 | −0.492 | 0.001 | 0.662 | 0.691 |
| (0.25, −0.167, 0.167) | −1.096 | −0.955 | −0.734 | −0.619 | −0.485 | −0.001 | 0.562 | 0.842 |
| (0.25, −0.167, 0.333) | −1.062 | −0.927 | −0.760 | −0.630 | −0.469 | −0.001 | 0.595 | 0.831 |
| (−0.25, 0, 0.167) | −1.072 | −1.021 | −0.753 | −0.576 | −0.481 | 0.002 | 0.663 | 0.706 |
| (0.5, 0.167, 0.167) | −1.370 | −1.260 | −1.223 | −1.154 | −1.048 | −0.909 | 0.002 | 0.243 |
| (0.25, 0, 0.167) | −1.104 | −0.974 | −0.727 | −0.598 | −0.485 | 0.004 | 0.662 | 0.705 |
| (−0.375, −0.167, 0.167) | −1.259 | −1.168 | −1.147 | −1.013 | −0.915 | −0.673 | 0.004 | 0.378 |
| (−0.438, 0.167, 0) | −1.329 | −1.218 | −1.183 | −1.158 | −0.962 | −0.918 | −0.005 | 0.279 |
| (0.5, −0.167, 0.167) | −1.399 | −1.299 | −1.239 | −1.159 | −1.073 | −0.895 | −0.006 | 0.269 |
| (0.375, 0.167, 0) | −1.267 | −1.195 | −1.121 | −1.043 | −0.919 | −0.684 | −0.007 | 0.369 |
| (−0.25, 0, 0.333) | −1.056 | −0.968 | −0.781 | −0.587 | −0.461 | 0.007 | 0.642 | 0.748 |
| (−0.375, 0.333, 0.5) | −1.260 | −1.191 | −1.120 | −1.019 | −0.905 | −0.714 | −0.008 | 0.413 |
| (0.25, 0, 0.333) | −1.079 | −0.933 | −0.764 | −0.599 | −0.468 | 0.009 | 0.644 | 0.745 |
| (0.25, 0, 0.5) | −1.023 | −0.945 | −0.800 | −0.597 | −0.455 | 0.011 | 0.629 | 0.763 |
| (0.375, 0.167, 0.167) | −1.261 | −1.198 | −1.106 | −1.056 | −0.914 | −0.703 | 0.012 | 0.391 |
| (−0.438, −0.167, 0.333) | −1.346 | −1.256 | −1.220 | −1.118 | −0.975 | −0.882 | 0.012 | 0.306 |
| (−0.25, 0.167, 0.5) | −0.988 | −0.941 | −0.811 | −0.625 | −0.451 | −0.012 | 0.592 | 0.832 |
| (−0.25, 0.167, 0) | −1.082 | −0.983 | −0.745 | −0.605 | −0.488 | −0.013 | 0.542 | 0.847 |
| (−0.438, 0.167, 0.167) | −1.310 | −1.221 | −1.176 | −1.143 | −0.961 | −0.911 | 0.013 | 0.285 |
| (−0.25, −0.167, 0.333) | −1.058 | −0.981 | −0.775 | −0.593 | −0.460 | −0.013 | 0.575 | 0.920 |
| (0.438, 0.167, 0.333) | −1.302 | −1.227 | −1.181 | −1.119 | −1.017 | −0.899 | 0.014 | 0.303 |
| (−0.25, −0.167, 0.167) | −1.059 | −1.029 | −0.751 | −0.587 | −0.470 | −0.017 | 0.563 | 0.912 |
| (0.438, −0.167, 0.167) | −1.348 | −1.238 | −1.215 | −1.146 | −0.983 | −0.904 | 0.018 | 0.290 |
| (0.5, 0.167, 0) | −1.393 | −1.262 | −1.227 | −1.168 | −1.040 | −0.915 | −0.020 | 0.248 |
| (0.438, 0.167, 0.167) | −1.325 | −1.210 | −1.181 | −1.150 | −0.986 | −0.921 | −0.020 | 0.276 |
| (0.25, 0.167, 0.5) | −1.039 | −0.947 | −0.807 | −0.600 | −0.453 | −0.021 | 0.566 | 0.913 |
| (−0.25, 0.167, 0.167) | −1.047 | −0.973 | −0.771 | −0.605 | −0.472 | −0.024 | 0.555 | 0.848 |
| (−0.25, 0.167, 0.333) | −1.013 | −0.944 | −0.806 | −0.615 | −0.451 | −0.024 | 0.576 | 0.844 |
| (−0.438, −0.167, 0.167) | −1.345 | −1.260 | −1.204 | −1.145 | −0.954 | −0.900 | −0.025 | 0.279 |
| (0.5, −0.167, 0.333) | −1.368 | −1.341 | −1.246 | −1.145 | −1.117 | −0.872 | 0.028 | 0.295 |
| (0.25, 0.167, 0) | −1.074 | −1.013 | −0.737 | −0.597 | −0.476 | −0.029 | 0.548 | 0.912 |
| (0.375, −0.333, 0.333) | −1.269 | −1.220 | −1.147 | −1.013 | −0.921 | −0.710 | −0.029 | 0.409 |
| (0.438, 0.167, 0.5) | −1.323 | −1.248 | −1.208 | −1.100 | −1.005 | −0.881 | 0.031 | 0.323 |
| (0.5, 0.167, 0.333) | −1.352 | −1.280 | −1.243 | −1.132 | −1.087 | −0.884 | 0.032 | 0.270 |
| (0.25, 0.167, 0.333) | −1.061 | −0.937 | −0.791 | −0.600 | −0.458 | −0.033 | 0.557 | 0.924 |
| (0.25, 0.167, 0.167) | −1.073 | −0.967 | −0.749 | −0.604 | −0.472 | −0.037 | 0.551 | 0.925 |
| (−0.375, 0.167, 0) | −1.267 | −1.197 | −1.139 | −1.038 | −0.915 | −0.687 | 0.038 | 0.399 |
| (−0.375, 0.333, 0.333) | −1.283 | −1.183 | −1.128 | −1.028 | −0.890 | −0.718 | −0.038 | 0.413 |
| (−0.375, −0.167, 0.333) | −1.256 | −1.170 | −1.119 | −1.008 | −0.906 | −0.680 | 0.038 | 0.415 |
| (0.438, 0.167, 0) | −1.349 | −1.235 | −1.183 | −1.160 | −0.956 | −0.923 | −0.041 | 0.267 |
| (0.375, 0.167, 0.333) | −1.258 | −1.177 | −1.101 | −1.042 | −0.907 | −0.709 | 0.044 | 0.428 |
| (0.5, 0.167, 0.5) | −1.353 | −1.309 | −1.262 | −1.155 | −1.101 | −0.867 | 0.044 | 0.302 |
| (0.25, −0.333, 0.167) | −1.053 | −0.904 | −0.768 | −0.649 | −0.473 | −0.046 | 0.492 | 0.949 |
| (0.25, −0.333, 0.333) | −1.028 | −0.907 | −0.782 | −0.668 | −0.463 | −0.049 | 0.531 | 0.929 |
| (−0.438, 0.167, 0.333) | −1.315 | −1.242 | −1.179 | −1.126 | −0.978 | −0.894 | 0.052 | 0.309 |
| (−0.375, 0.167, 0.167) | −1.254 | −1.165 | −1.127 | −1.045 | −0.891 | −0.697 | 0.054 | 0.412 |
| (0, 0, 0.5) | −0.439 | −0.255 | −0.054 | 0.325 | 0.730 | 1.013 | 1.029 | 1.303 |
| (−0.25, 0.333, 0) | −1.041 | −0.900 | −0.771 | −0.638 | −0.470 | −0.055 | 0.467 | 0.958 |
| (0, 0, 0.333) | −0.448 | −0.216 | −0.055 | 0.350 | 0.705 | 1.059 | 1.108 | 1.380 |
| (0.375, 0.333, 0.5) | −1.271 | −1.168 | −1.141 | −1.006 | −0.907 | −0.716 | −0.056 | 0.410 |
| (−0.25, −0.333, 0.167) | −1.021 | −0.947 | −0.771 | −0.620 | −0.459 | −0.057 | 0.503 | 0.923 |
| (−0.25, −0.333, 0.333) | −0.999 | −0.976 | −0.789 | −0.632 | −0.453 | −0.057 | 0.529 | 0.928 |
| (0, 0, 0.167) | −0.454 | −0.200 | −0.058 | 0.362 | 0.787 | 1.133 | 1.235 | 1.492 |
| (0, 0, 0) | −0.456 | −0.209 | −0.059 | 0.353 | 0.890 | 1.145 | 1.296 | 1.462 |
| (0.375, 0.167, 0.5) | −1.268 | −1.154 | −1.106 | −1.022 | −0.902 | −0.697 | 0.059 | 0.444 |
| (0.375, −0.167, 0.167) | −1.297 | −1.215 | −1.144 | −1.017 | −0.927 | −0.683 | 0.060 | 0.406 |
| (−0.25, 0.333, 0.5) | −0.982 | −0.922 | −0.818 | −0.669 | −0.448 | −0.060 | 0.537 | 0.919 |
| (0.438, −0.167, 0.333) | −1.328 | −1.255 | −1.239 | −1.147 | −0.997 | −0.885 | 0.061 | 0.311 |
| (0, −0.167, 0.333) | −0.458 | −0.178 | −0.062 | 0.344 | 0.759 | 1.030 | 1.167 | 1.368 |
| (0, 0.167, 0.5) | −0.452 | −0.222 | −0.063 | 0.345 | 0.769 | 1.006 | 1.060 | 1.313 |
| (0, −0.167, 0.167) | −0.462 | −0.181 | −0.065 | 0.362 | 0.817 | 1.114 | 1.270 | 1.420 |
| (0, 0.167, 0.333) | −0.449 | −0.237 | −0.066 | 0.370 | 0.742 | 1.035 | 1.164 | 1.356 |
| (0, 0.167, 0) | −0.459 | −0.197 | −0.067 | 0.359 | 0.874 | 1.130 | 1.323 | 1.442 |
| (0, 0.167, 0.167) | −0.454 | −0.208 | −0.067 | 0.366 | 0.798 | 1.095 | 1.294 | 1.454 |
| (−0.25, 0.333, 0.167) | −1.026 | −0.894 | −0.791 | −0.644 | −0.456 | −0.067 | 0.483 | 0.947 |
| (0.25, 0.333, 0.5) | −1.021 | −0.945 | −0.820 | −0.637 | −0.449 | −0.067 | 0.524 | 0.964 |
| (0.25, 0.333, 0) | −1.030 | −0.919 | −0.766 | −0.623 | −0.462 | −0.068 | 0.480 | 0.949 |
| (−0.188, 0, 0.167) | −0.943 | −0.846 | −0.416 | −0.140 | −0.069 | 0.545 | 0.786 | 1.055 |
| (−0.25, 0.333, 0.333) | −0.992 | −0.903 | −0.826 | −0.655 | −0.445 | −0.069 | 0.515 | 0.928 |
| (0.375, 0.333, 0.333) | −1.282 | −1.190 | −1.125 | −1.028 | −0.913 | −0.733 | −0.071 | 0.413 |
| (0.375, 0.5, 0.5) | −1.264 | −1.203 | −1.126 | −1.012 | −0.903 | −0.731 | −0.071 | 0.397 |
| (−0.188, 0, 0.333) | −0.928 | −0.814 | −0.443 | −0.136 | −0.074 | 0.536 | 0.799 | 1.022 |
| (−0.188, 0.167, 0.167) | −0.951 | −0.750 | −0.433 | −0.157 | −0.075 | 0.543 | 0.761 | 1.096 |
| (0.375, −0.333, 0.167) | −1.319 | −1.225 | −1.165 | −1.007 | −0.945 | −0.707 | −0.075 | 0.404 |
| (−0.188, 0.167, 0.333) | −0.910 | −0.751 | −0.459 | −0.151 | −0.077 | 0.530 | 0.759 | 1.058 |
| (−0.438, 0.167, 0.5) | −1.330 | −1.251 | −1.199 | −1.146 | −0.991 | −0.882 | 0.077 | 0.326 |
| (0.25, 0.333, 0.167) | −1.020 | −0.917 | −0.784 | −0.630 | −0.457 | −0.078 | 0.487 | 0.977 |
| (0.25, 0.333, 0.333) | −1.015 | −0.930 | −0.818 | −0.631 | −0.451 | −0.078 | 0.507 | 0.985 |
| (0, −0.333, 0.333) | −0.466 | −0.156 | −0.078 | 0.376 | 0.868 | 1.023 | 1.230 | 1.303 |
| (0.188, 0, 0) | −0.953 | −0.849 | −0.414 | −0.128 | −0.080 | 0.549 | 0.771 | 1.076 |
| (−0.375, −0.333, 0.333) | −1.272 | −1.186 | −1.155 | −1.004 | −0.910 | −0.696 | −0.080 | 0.391 |
| (0.25, 0.5, 0) | −1.010 | −0.851 | −0.793 | −0.646 | −0.459 | −0.081 | 0.452 | 0.949 |
| (0.188, 0, 0.5) | −0.902 | −0.796 | −0.471 | −0.127 | −0.081 | 0.528 | 0.802 | 0.999 |
| (0, 0.333, 0.5) | −0.463 | −0.174 | −0.081 | 0.382 | 0.867 | 1.028 | 1.109 | 1.268 |
| (−0.188, 0.167, 0) | −0.969 | −0.759 | −0.427 | −0.152 | −0.082 | 0.556 | 0.766 | 1.106 |
| (−0.375, 0.333, 0.167) | −1.285 | −1.191 | −1.155 | −1.035 | −0.906 | −0.719 | −0.082 | 0.407 |
| (−0.25, 0.5, 0.167) | −1.007 | −0.867 | −0.795 | −0.652 | −0.453 | −0.082 | 0.472 | 0.929 |
| (0.25, 0.5, 0.167) | −1.012 | −0.861 | −0.808 | −0.654 | −0.459 | −0.083 | 0.469 | 0.957 |
| (−0.25, 0.5, 0.333) | −0.982 | −0.915 | −0.806 | −0.670 | −0.447 | −0.083 | 0.503 | 0.919 |
| (0.25, 0.5, 0.5) | −0.995 | −0.921 | −0.821 | −0.678 | −0.447 | −0.083 | 0.514 | 0.937 |
| (0.25, 0.5, 0.333) | −1.009 | −0.888 | −0.824 | −0.667 | −0.454 | −0.084 | 0.500 | 0.951 |
| (0, −0.333, 0.167) | −0.467 | −0.166 | −0.085 | 0.379 | 0.869 | 1.098 | 1.292 | 1.360 |
| (−0.188, 0.167, 0.5) | −0.873 | −0.748 | −0.479 | −0.151 | −0.085 | 0.532 | 0.774 | 1.023 |
| (0, 0.333, 0.333) | −0.461 | −0.203 | −0.086 | 0.390 | 0.867 | 1.007 | 1.223 | 1.296 |
| (−0.188, −0.167, 0.333) | −0.934 | −0.819 | −0.424 | −0.141 | −0.088 | 0.518 | 0.845 | 1.057 |
| (0, 0.5, 0.5) | −0.463 | −0.152 | −0.088 | 0.400 | 0.975 | 1.018 | 1.106 | 1.187 |
| (0, 0.333, 0) | −0.465 | −0.180 | −0.089 | 0.384 | 0.863 | 1.081 | 1.345 | 1.404 |
| (0, 0.333, 0.167) | −0.462 | −0.198 | −0.089 | 0.390 | 0.856 | 1.037 | 1.320 | 1.427 |
| (−0.188, −0.167, 0.167) | −0.952 | −0.847 | −0.404 | −0.134 | −0.089 | 0.524 | 0.840 | 1.061 |
| (0.375, 0.5, 0.333) | −1.288 | −1.207 | −1.137 | −1.023 | −0.914 | −0.739 | −0.090 | 0.403 |
| (0.188, 0, 0.333) | −0.931 | −0.770 | −0.440 | −0.127 | −0.091 | 0.536 | 0.811 | 1.019 |
| (0.188, 0.167, 0.5) | −0.889 | −0.819 | −0.448 | −0.133 | −0.091 | 0.504 | 0.813 | 1.043 |
| (0, 0.5, 0.333) | −0.465 | −0.159 | −0.092 | 0.403 | 0.964 | 1.016 | 1.153 | 1.264 |
| (0.188, 0.167, 0.333) | −0.904 | −0.798 | −0.424 | −0.132 | −0.093 | 0.501 | 0.803 | 1.079 |
| (0.188, 0, 0.167) | −0.950 | −0.804 | −0.413 | −0.122 | −0.095 | 0.546 | 0.792 | 1.057 |
| (−0.188, 0.333, 0.333) | −0.837 | −0.709 | −0.440 | −0.182 | −0.095 | 0.511 | 0.736 | 1.093 |
| (0.188, −0.167, 0.167) | −0.950 | −0.749 | −0.427 | −0.149 | −0.096 | 0.559 | 0.799 | 1.075 |
| (−0.375, 0.167, 0.333) | −1.269 | −1.148 | −1.104 | −1.032 | −0.889 | −0.700 | 0.096 | 0.437 |
| (0.188, −0.167, 0.333) | −0.901 | −0.729 | −0.450 | −0.155 | −0.096 | 0.549 | 0.813 | 1.031 |
| (0.188, 0.333, 0.5) | −0.892 | −0.755 | −0.416 | −0.179 | −0.096 | 0.489 | 0.765 | 1.087 |
| (−0.188, 0.333, 0.5) | −0.835 | −0.711 | −0.445 | −0.193 | −0.096 | 0.517 | 0.733 | 1.071 |
| (0.188, 0.167, 0) | −0.943 | −0.843 | −0.401 | −0.123 | −0.097 | 0.519 | 0.811 | 1.102 |
| (0.188, 0.167, 0.167) | −0.929 | −0.807 | −0.400 | −0.131 | −0.097 | 0.510 | 0.804 | 1.116 |
| (−0.188, 0.333, 0.167) | −0.904 | −0.669 | −0.428 | −0.180 | −0.098 | 0.525 | 0.756 | 1.122 |
| (−0.188, −0.333, 0.333) | −0.920 | −0.753 | −0.400 | −0.185 | −0.098 | 0.505 | 0.803 | 1.076 |
| (0.188, 0.5, 0.5) | −0.877 | −0.691 | −0.404 | −0.217 | −0.098 | 0.498 | 0.720 | 1.082 |
| (−0.375, 0.333, 0) | −1.303 | −1.202 | −1.171 | −1.020 | −0.942 | −0.712 | −0.099 | 0.402 |
| (0, 0.5, 0.167) | −0.469 | −0.167 | −0.100 | 0.404 | 0.906 | 1.032 | 1.276 | 1.374 |
| (0.188, 0.333, 0.333) | −0.863 | −0.758 | −0.404 | −0.171 | −0.100 | 0.484 | 0.765 | 1.107 |
| (−0.375, 0.5, 0.333) | −1.294 | −1.215 | −1.138 | −1.018 | −0.898 | −0.721 | −0.100 | 0.392 |

For the density VASP printed:

```
       N       E                     dE             d eps       ncg     rms          rms(c)
DAV:   1    -0.524022940506E+03   -0.52402E+03   -0.11626E+01 22155   0.322E+01    0.141E+01
DAV:   2    -0.523451712770E+03    0.57123E+00   -0.11763E+01 22185   0.413E+01    0.986E+00
DAV:   3    -0.522861585335E+03    0.59013E+00   -0.29441E+00 22920   0.213E+01    0.342E+00
DAV:   4    -0.522884640987E+03   -0.23056E-01   -0.68839E-01 24345   0.682E+00    0.327E+00
DAV:   5    -0.522903419394E+03   -0.18778E-01   -0.21274E-01 26130   0.298E+00    0.261E+00
DAV:   6    -0.522912796667E+03   -0.93773E-02   -0.10154E-01 23295   0.341E+00    0.137E+00
DAV:   7    -0.522908888409E+03    0.39083E-02   -0.52783E-02 20325   0.269E+00    0.775E-01
DAV:   8    -0.522907045695E+03    0.18427E-02   -0.12182E-02 20085   0.127E+00    0.405E-01
DAV:   9    -0.522907162121E+03   -0.11643E-03   -0.49736E-03 22170   0.533E-01    0.230E-01
DAV:  10    -0.522907135229E+03    0.26892E-04   -0.10938E-03 17025   0.344E-01    0.156E-01
DAV:  11    -0.522907012124E+03    0.12310E-03   -0.15843E-04 10665   0.193E-01    0.868E-02
DAV:  12    -0.522906948695E+03    0.63429E-04   -0.84970E-05  9915   0.194E-01    0.485E-02
DAV:  13    -0.522906942035E+03    0.66600E-05   -0.61780E-05  9735   0.116E-01
   1 F= -.52290694E+03 E0= -.52289606E+03  d E =-.217542E-01
```

### The Fermi surface

Counting the electrons on the fine mesh at 300 K puts the Fermi level −2 meV from VASP's. The sheets are:

| Band | Share of the zone filled | States per eV and cell | Speed (10⁶ m/s) | Width (eV) |
| --- | --- | --- | --- | --- |
| 188 | 0.997 | 0.234 | 0.14 | 1.21 |
| 189 | 0.668 | 0.564 | 0.70 | 1.62 |
| 190 | 0.644 | 0.394 | 1.0 | 2.09 |
| 191 | 0.508 | 0.485 | 0.82 | 2.12 |
| 192 | 0.183 | 1.44 | 0.42 | 1.80 |

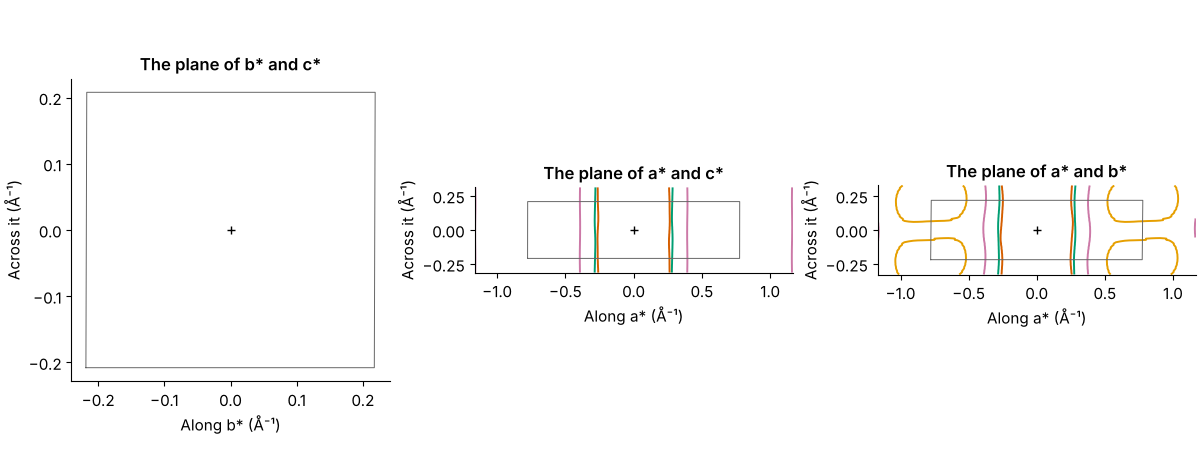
The Fermi surface of Na4Li4In5Cu5P6 (S4), cut by three planes through Γ, which the cross marks. The grey outline is one cell of the reciprocal lattice, whose a*, b* and c* lie along the Cartesian directions (1.00, 0.01, 0.00), (0.00, 1.00, 0.00) and (0.00, 0.00, 1.00). No sheet crosses a plane that is empty. Colours tell the bands apart.

### Conduction

With one time τ between collisions, σ/τ = e² ∑ vv (−∂f/∂E) over a unit volume. At 300 K, in 10¹⁹ S/(m s), it is:

```
   19.507    -0.238    -0.006
   -0.238     3.135    -0.007
   -0.006    -0.007     0.115
```

Each principal value gives a plasma energy ħ√(σ/τε₀). With one free path λ instead, σ/λ is the same sum with each term over its speed. In 10¹⁴ S/m² it is:

```
    2.554    -0.053    -0.001
   -0.053     0.704     0.000
   -0.001     0.000     0.028
```

5 bands cross the Fermi level, with 0.065 states per eV and atom and a root mean square speed of 0.63×10⁶ m/s. The unscreened plasma energies along the principal axes are 0.24, 1.2 and 3.1 eV. The product of the resistivity and the free path is 91×10⁻¹⁶ Ω m², the inverse of the mean σ/λ, which is for grains side by side.

| T (K) | Fermi level (meV) | States per eV and atom | σ/τ (S/(m s)) | σ/τ on the coarser mesh | S (μV/K) | S on the coarser mesh |
| --- | --- | --- | --- | --- | --- | --- |
| 300 | −2 | 0.0650 | 7.59×10¹⁹ | 7.26×10¹⁹ | −6.0 | −0.6 |
| 600 | +3 | 0.0751 | 7.51×10¹⁹ | 7.17×10¹⁹ | −4.2 | +3.9 |
| 900 | +9 | 0.0834 | 7.41×10¹⁹ | 7.09×10¹⁹ | −4.4 | +6.1 |

### Limits

The crystal conducts over twenty times worse along (0.00, 0.00, 1.00) than across it, so band transport hardly applies that way. A mesh twice as coarse, on the same density, changes the mean σ/τ by 4%, and a Fourier series smooths the places where bands cross. Spin–orbit coupling is left out. The time between collisions wasn't calculated, since that needs the coupling to phonons, so no resistivity is predicted. One time for all carriers often gives a metal's Seebeck coefficient the wrong sign.
